# The orderings of K3Na7Li8Si6O3F36 on framework F4

The nominal charges in K3Na7Li8Si6O3F36 are K +1, Na +1, Li +1, Si +4, O -2 and F -1. This lists ways in which its elements can be arranged on one framework, each relaxed, atoms and cell together. These energies come from a learned interatomic potential, not from DFT, and are for static structures at zero pressure.

Framework F4 was taken from state S4560. In its cell of 63 atoms, Li and Na share sites, which gives 6435 arrangements. With the shared sites taken as alike it has space group P1, and 1 symmetry operations map the cell on itself. 942 distinct ones were relaxed. A lattice cluster expansion proposed most of them, by importance sampling, but every energy is the potential's own. In 260 the atoms left the framework as they relaxed.

The mean cell, in Å and degrees: a 5.022, b 8.964, c 19.484, α 89.6, β 83.1, γ 80.9
Its other atoms, in fractional coordinates:
K 0.291 0.114 0.992
K 0.186 0.455 0.693
K 0.158 0.755 0.351
Si 0.198 0.466 0.894
Si 0.231 0.067 0.178
Si 0.169 0.675 0.537
Si 0.826 0.183 0.480
Si 0.000 0.982 0.755
Si 0.926 0.566 0.133
O 0.609 0.860 0.351
O 0.672 0.500 0.705
O 0.827 0.008 0.972
F 0.725 0.030 0.518
F 0.730 0.692 0.086
F 0.344 0.163 0.239
F 0.387 0.645 0.595
F 0.856 0.834 0.780
F 0.962 0.706 0.185
F 0.252 0.873 0.710
F 0.402 0.592 0.477
F 0.746 0.097 0.799
F 0.142 0.961 0.114
F 0.529 0.948 0.169
F 0.953 0.701 0.481
F 0.932 0.337 0.447
F 0.605 0.293 0.540
F 0.936 0.170 0.185
F 0.039 0.077 0.422
F 0.263 0.842 0.520
F 0.114 0.448 0.178
F 0.200 0.602 0.082
F 0.367 0.174 0.119
F 0.931 0.756 0.598
F 0.869 0.433 0.080
F 0.366 0.425 0.961
F 0.037 0.321 0.911
F 0.062 0.174 0.536
F 0.082 0.505 0.558
F 0.640 0.543 0.184
F 0.949 0.580 0.941
F 0.120 0.950 0.236
F 0.034 0.505 0.825
F 0.574 0.201 0.430
F 0.130 0.132 0.729
F 0.163 0.965 0.822
F 0.826 0.998 0.688
F 0.447 0.356 0.845
F 0.357 0.614 0.877
The shared sites:
1 0.528 0.326 0.177
2 0.629 0.527 0.005
3 0.990 0.986 0.593
4 0.671 0.602 0.795
5 0.406 0.064 0.363
6 0.586 0.727 0.675
7 0.812 0.946 0.065
8 0.356 0.742 0.149
9 0.286 0.358 0.481
10 0.980 0.838 0.907
11 0.738 0.885 0.255
12 0.830 0.151 0.898
13 0.623 0.833 0.448
14 0.711 0.460 0.600
15 0.684 0.303 0.753

Each line gives the elements on the shared sites in that order, the space group before relaxing if it isn't P1, the number of arrangements that symmetry makes the same as this one, the relaxed volume in Å³/atom, and the energy in meV per atom above the lowest state of K3Na7Li8Si6O3F36 that the search found. These are the 100 lowest of the 942, in no order.

Na Na Li Na Li Li Li Na Na Na Li Li Li Li Na, ×1, 13.02, +154.0
Na Na Li Li Li Na Li Na Na Na Li Li Na Li Li, ×1, 13.60, +153.4, left the framework
Na Na Na Li Na Na Li Li Li Na Li Li Li Li Na, ×1, 13.29, +149.9
Na Na Na Na Li Li Na Li Na Li Li Na Li Li Li, ×1, 13.23, +152.7, left the framework
Na Na Na Li Li Na Na Na Na Li Li Li Li Li Li, ×1, 13.57, +153.3
Na Na Na Li Na Na Li Na Li Li Li Li Li Li Na, ×1, 13.26, +151.2
Na Na Na Li Li Li Li Na Na Na Na Li Li Li Li, ×1, 13.74, +151.1, left the framework
Na Na Na Li Li Na Li Na Li Na Li Li Li Li Na, ×1, 13.18, +148.1
Na Na Na Na Li Li Li Li Li Na Li Na Li Li Na, ×1, 13.25, +152.2
Na Na Na Na Li Li Li Li Na Na Li Li Li Li Na, ×1, 13.04, +151.0
Na Na Na Na Li Li Li Na Li Na Li Li Li Na Li, ×1, 13.11, +150.0, left the framework
Na Na Li Li Li Na Na Na Na Na Li Li Li Li Li, ×1, 13.47, +150.1, left the framework
Na Na Na Na Na Li Li Li Li Na Li Li Li Na Li, ×1, 13.20, +154.0, left the framework
Li Na Na Li Na Na Li Li Na Na Li Li Li Li Na, ×1, 12.87, +150.9, left the framework
Na Na Na Li Li Na Na Na Li Li Li Na Li Li Li, ×1, 13.22, +151.7
Na Na Na Li Na Li Li Na Li Na Li Li Li Li Na, ×1, 13.50, +152.8
Li Na Na Li Na Li Li Na Li Na Li Na Li Li Na, ×1, 12.91, +152.0, left the framework
Na Na Na Li Li Li Na Li Li Na Li Li Li Na Na, ×1, 13.43, +153.7
Na Na Na Li Li Li Na Na Na Na Li Li Li Li Li, ×1, 13.33, +149.3
Na Na Na Li Li Na Li Na Na Li Na Li Li Li Li, ×1, 13.92, +154.1
Li Na Na Na Li Na Li Na Li Na Li Li Li Li Na, ×1, 12.87, +152.6, left the framework
Na Li Na Li Li Na Li Na Na Na Li Li Li Li Na, ×1, 13.33, +153.1
Na Na Na Li Li Na Li Na Li Li Na Na Li Li Li, ×1, 13.56, +153.0
Na Li Na Li Na Na Li Li Na Na Li Li Li Li Na, ×1, 13.19, +152.5
Na Na Li Li Li Na Li Na Na Na Na Li Li Li Li, ×1, 13.96, +151.4, left the framework
Na Na Na Li Na Li Na Na Li Na Li Li Li Li Li, ×1, 13.51, +152.2, left the framework
Li Na Na Na Li Na Li Na Na Li Li Li Li Li Na, ×1, 12.92, +152.4, left the framework
Na Na Na Li Li Li Li Na Na Na Li Li Li Li Na, ×1, 13.29, +148.1, left the framework
Na Na Na Li Na Li Li Li Na Na Li Li Li Li Na, ×1, 13.54, +153.7, left the framework
Na Na Li Na Li Li Li Na Na Na Na Li Li Li Li, ×1, 13.72, +152.9, left the framework
Na Na Li Li Li Na Li Na Na Li Na Na Li Li Li, ×1, 13.71, +153.2, left the framework
Na Na Na Li Na Li Li Na Na Li Li Li Li Li Na, ×1, 13.41, +152.2, left the framework
Na Na Na Li Na Li Li Li Li Na Li Na Li Li Na, ×1, 13.36, +153.3, left the framework
Na Na Na Na Li Na Li Li Li Na Li Li Li Li Na, ×1, 13.23, +153.4
Na Na Li Na Li Na Na Na Li Li Li Na Li Li Li, ×1, 12.90, +153.9
Na Na Na Na Li Na Li Na Li Li Li Li Li Li Na, ×1, 13.23, +153.9
Na Na Na Li Li Na Li Na Na Li Li Li Li Li Na, ×1, 13.27, +150.4
Na Na Na Li Li Li Li Li Na Li Na Li Li Na Na, ×1, 13.82, +152.8, left the framework
Na Na Na Li Li Na Li Li Na Na Li Li Li Li Na, ×1, 13.49, +151.4
Na Na Na Li Na Na Li Li Na Li Li Li Li Li Na, ×1, 13.31, +150.5
Na Na Na Li Li Na Na Na Li Na Li Li Li Li Li, ×1, 13.38, +150.4
Na Na Li Li Li Na Li Na Na Na Li Li Li Li Na, ×1, 13.32, +151.2
Li Na Na Li Na Na Li Na Li Na Li Li Li Li Na, ×1, 12.93, +145.9, left the framework
Na Na Na Li Li Na Li Li Li Na Li Na Li Li Na, ×1, 13.33, +153.6
Na Na Na Na Li Li Li Na Li Na Li Li Li Li Na, ×1, 12.94, +149.4
Na Na Na Li Li Na Li Na Li Li Li Na Li Li Na, ×1, 13.24, +152.4
Na Na Na Na Li Li Li Li Na Na Li Li Li Na Li, ×1, 13.24, +152.8, left the framework
Na Na Li Li Li Na Li Li Na Na Na Li Li Li Na, ×1, 14.03, +152.8
Na Na Li Li Li Li Na Na Na Na Li Li Li Li Na, ×1, 13.52, +152.7
Na Na Na Na Li Na Li Na Li Li Li Na Li Li Li, ×1, 13.00, +153.0
Na Na Na Li Li Li Li Li Na Na Li Li Li Na Na, ×1, 13.43, +151.5, left the framework
Na Na Na Li Li Na Li Li Na Li Na Li Li Li Na, ×1, 13.57, +144.6, left the framework
Na Li Na Na Li Na Li Li Na Li Na Li Li Li Na, ×1, 13.60, +152.6, left the framework
Na Na Na Li Li Li Na Na Na Li Li Li Li Li Na, ×1, 13.37, +150.2, left the framework
Na Na Na Li Li Li Na Li Na Na Li Li Li Li Na, ×1, 13.42, +150.7, left the framework
Na Na Na Na Na Na Li Li Li Li Li Na Li Li Li, ×1, 13.17, +152.3
Li Na Na Li Li Na Na Na Li Na Li Li Li Li Na, ×1, 12.93, +150.5, left the framework
Na Na Na Na Li Li Na Li Li Na Li Li Li Li Na, ×1, 13.02, +149.9
Na Na Li Li Li Li Li Na Na Na Na Li Li Li Na, ×1, 13.99, +153.7
Li Na Na Li Na Na Na Na Li Li Li Li Li Li Na, ×1, 12.84, +148.4, left the framework
Na Na Na Na Li Li Li Na Na Na Li Li Li Li Li, ×1, 13.08, +153.1, left the framework
Na Na Na Li Li Na Li Na Na Li Li Na Li Li Li, ×1, 13.13, +151.3
Na Na Li Li Li Na Na Li Na Na Li Li Li Li Na, ×1, 13.41, +154.0
Na Na Na Na Li Na Li Li Li Li Na Li Li Li Na, ×1, 13.77, +152.9, left the framework
Na Na Na Li Li Li Li Na Na Li Na Li Li Li Na, ×1, 13.87, +151.2
Na Na Na Na Li Li Li Na Li Na Li Na Li Li Li, ×1, 13.16, +153.0, left the framework
Na Na Na Li Li Li Li Li Na Na Na Li Li Li Na, ×1, 13.78, +149.5, left the framework
Na Na Li Li Li Na Li Li Na Na Li Li Na Li Na, ×1, 13.30, +152.1, left the framework
Na Na Na Li Na Na Li Na Li Na Li Li Li Li Li, ×1, 13.27, +153.5
Na Na Na Li Li Na Na Li Na Li Li Li Li Li Na, ×1, 13.41, +152.0
Li Na Na Li Na Na Li Na Li Li Li Li Na Li Na, ×1, 12.81, +147.5, left the framework
Na Na Na Li Li Li Na Na Li Na Na Li Li Li Li, ×1, 13.77, +153.6
Na Na Na Li Li Na Li Na Li Na Li Na Li Li Li, ×1, 13.01, +152.6
Na Na Li Li Na Na Li Na Na Na Li Li Li Li Li, ×1, 13.66, +153.6, left the framework
Na Na Na Li Li Na Li Li Li Na Li Li Na Li Na, ×1, 13.16, +153.8, left the framework
Na Li Na Li Li Na Li Li Na Na Na Li Li Li Na, ×1, 13.52, +150.7, left the framework
Na Na Na Li Li Na Li Na Li Li Li Li Na Li Na, ×1, 13.25, +152.7
Na Na Li Li Li Na Na Na Li Na Li Li Li Li Na, ×1, 13.25, +152.1
Na Na Na Na Na Li Na Li Li Li Li Li Li Na Li, ×1, 13.19, +152.8, left the framework
Na Na Na Li Na Na Li Na Li Li Li Na Li Li Li, ×1, 13.19, +152.4
Na Li Na Li Na Na Li Li Na Li Na Li Li Li Na, ×1, 13.76, +152.4, left the framework
Na Na Na Li Li Li Na Na Na Li Na Li Li Li Li, ×1, 13.82, +152.8, left the framework
Na Na Na Li Li Na Na Na Li Li Li Li Li Li Na, ×1, 13.39, +151.5
Na Na Na Li Li Na Na Li Li Na Li Li Li Li Na, ×1, 13.28, +150.2
Li Na Na Li Li Na Li Na Na Li Li Li Na Li Na, ×1, 12.88, +149.1, left the framework
Na Na Na Li Li Na Li Li Li Na Li Li Li Na Na, ×1, 13.37, +154.0
Na Na Na Li Li Li Li Na Li Na Na Li Li Li Na, ×1, 13.93, +152.9
Na Na Na Li Na Na Na Li Li Li Li Li Li Li Na, ×1, 13.27, +151.2
Na Na Na Li Li Na Li Na Na Na Li Li Li Li Li, ×1, 13.27, +151.1
Na Na Na Na Li Na Li Na Li Na Li Li Li Li Li, ×1, 12.96, +152.0
Na Na Na Na Li Li Li Li Na Li Na Li Li Li Na, ×1, 13.82, +153.7
Li Na Na Li Li Li Na Na Na Na Li Li Li Li Na, ×1, 13.27, +153.9, left the framework
Na Na Na Li Li Li Na Li Na Na Li Li Li Na Li, ×1, 13.32, +151.5, left the framework
Na Na Na Li Na Na Li Li Li Li Na Li Li Li Na, ×1, 13.71, +148.6, left the framework
Na Na Na Li Li Li Na Na Li Na Li Li Li Li Na, ×1, 13.42, +150.3
Na Na Na Li Li Na Li Na Li Li Na Li Li Li Na, ×1, 13.82, +154.1
Na Na Na Li Li Li Li Na Li Na Li Li Li Na Na, ×1, 13.28, +150.7, left the framework
Na Na Na Li Na Li Na Li Li Na Li Li Li Li Na, ×1, 13.40, +152.6, left the framework
Na Na Na Na Li Na Li Li Na Li Li Na Li Li Li, ×1, 13.22, +153.7
Na Na Na Li Li Na Li Li Li Na Na Li Li Li Na, ×1, 13.89, +151.0

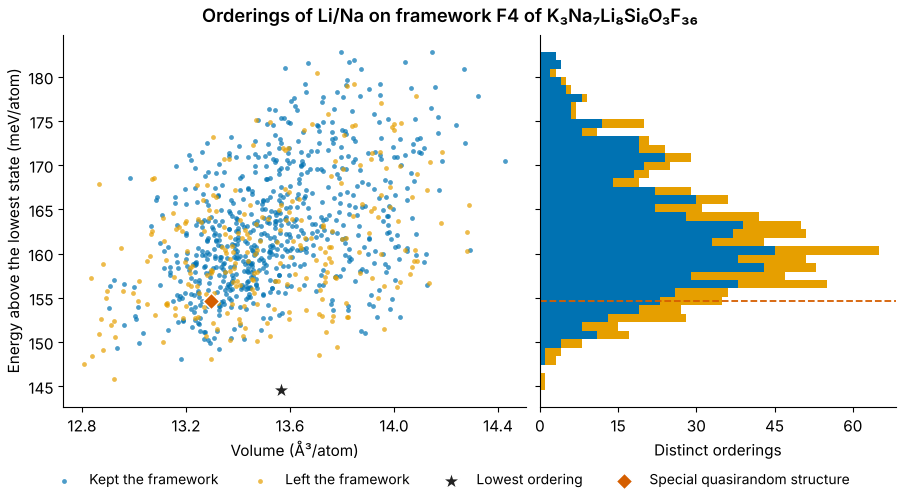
A sample of 942 orderings of Li/Na in the 63-atom cell of framework F4, weighted towards low energies, lies from +144.6 to +182.8 meV/atom once relaxed. The special quasirandom structure lies at +154.7. In 260 the atoms left the framework.
